# Inelastic neutron scattering: Na2Li2TiSiF12, polymorph S40

The nominal charges in Na2Li2TiSiF12 are Na +1, Li +1, Ti +4, Si +4 and F -1.

The phonons here are calculated in the learned interatomic potential that was used for the structure search.

A neutron that creates a phonon loses that phonon's energy, so the scattering at each momentum transfer Q maps the spectrum. For one mode of angular frequency ω and eigenvector e, the strength is |Σ b·exp(−Q·U·Q/2)·(Q·e)/√m|²·(n + 1)·ħ/(2ω). Σ runs over the primitive cell's N atoms, b is the natural element's coherent scattering length in pymatgen's table, U the atom's mean square displacement, m its mass and n the mode's occupation. The dynamical matrix is taken at Q with the atoms' positions in its phases, so e already holds the phase factor through which the atoms interfere. S(Q, E) is the sum of the strengths in an energy bin, averaged over the directions of Q, and divided by N and by the bin's width. Modes under 0.1 THz are left out.

## Polymorph S40

The phonons are the learned potential's, from a supercell of 504 atoms. In each of 40 shells of Q, 0.25 1/Å thick, 100 vectors were drawn at random. The table gives S(Q, E) in thousandths of fm² per meV and atom, averaged over ranges of Q in 1/Å. Empty rows are skipped. Below the optical modes the scattering comes from few of the vectors, and is the least sure. Warming fills the low modes, but its thermal factor also weakens every one-phonon line, so the warm spectrum can lie under the cold one at high energies.

| Energy (meV) | 20 K, Q 0 to 2 | 20 K, Q 2 to 4 | 20 K, Q 4 to 6 | 20 K, Q 6 to 8 | 20 K, Q 8 to 10 | 300 K, Q 2 to 10 |
| --- | --- | --- | --- | --- | --- | --- |
| 0.0 to 2.6 | 0.2 | 7.1 | 4.7 | 10.2 | 36.8 | 99.9 |
| 2.6 to 5.3 | 0.4 | 7.0 | 13.6 | 30.5 | 56.5 | 100.1 |
| 5.3 to 7.9 | 0.7 | 12.0 | 29.9 | 49.9 | 71.2 | 109.5 |
| 7.9 to 10.5 | 1.3 | 25.4 | 58.6 | 94.2 | 151.3 | 164.5 |
| 10.5 to 13.2 | 2.1 | 41.7 | 98.1 | 154.7 | 250.2 | 221.6 |
| 13.2 to 15.8 | 2.3 | 44.3 | 100.1 | 168.3 | 254.1 | 195.6 |
| 15.8 to 18.4 | 2.9 | 43.8 | 99.8 | 163.0 | 261.3 | 174.4 |
| 18.4 to 21.1 | 2.2 | 25.4 | 59.2 | 98.2 | 150.3 | 93.0 |
| 21.1 to 23.7 | 1.9 | 15.6 | 42.8 | 71.2 | 101.4 | 57.7 |
| 23.7 to 26.3 | 2.0 | 15.4 | 39.7 | 67.4 | 97.3 | 52.0 |
| 26.3 to 29.0 | 1.4 | 9.4 | 24.1 | 43.9 | 58.9 | 30.5 |
| 29.0 to 31.6 | 0.4 | 3.1 | 7.3 | 12.5 | 17.5 | 8.5 |
| 31.6 to 34.2 | 1.6 | 11.0 | 30.1 | 50.9 | 75.1 | 34.0 |
| 34.2 to 36.9 | 3.1 | 18.3 | 49.3 | 86.6 | 120.6 | 55.2 |
| 36.9 to 39.5 | 2.3 | 9.0 | 22.9 | 42.5 | 59.6 | 26.0 |
| 39.5 to 42.1 | 1.5 | 6.3 | 16.5 | 30.3 | 42.7 | 18.6 |
| 42.1 to 44.8 | 0.6 | 2.7 | 6.4 | 12.8 | 17.0 | 7.5 |
| 44.8 to 47.4 | 0.8 | 4.5 | 11.1 | 20.5 | 29.1 | 12.2 |
| 47.4 to 50.0 | 1.1 | 5.6 | 13.9 | 25.0 | 36.3 | 14.7 |
| 50.0 to 52.6 | 2.9 | 9.4 | 29.2 | 51.0 | 69.1 | 27.8 |
| 52.6 to 55.3 | 0.2 | 0.7 | 1.8 | 3.9 | 4.9 | 2.0 |
| 57.9 to 60.5 | 0.7 | 6.0 | 17.6 | 30.4 | 45.1 | 17.9 |
| 60.5 to 63.2 | 1.1 | 8.7 | 24.4 | 40.6 | 62.3 | 24.3 |
| 63.2 to 65.8 | 0.7 | 5.3 | 14.4 | 24.1 | 34.1 | 13.8 |
| 65.8 to 68.4 | 0.3 | 1.9 | 5.0 | 7.9 | 11.2 | 4.6 |
| 68.4 to 71.1 | 0.0 | 0.0 | 0.0 | 0.0 | 0.0 | 0.0 |
| 71.1 to 73.7 | 0.2 | 1.3 | 3.4 | 7.1 | 8.3 | 3.5 |
| 73.7 to 76.3 | 0.2 | 1.7 | 4.3 | 8.7 | 11.2 | 4.5 |
| 76.3 to 79.0 | 0.2 | 1.0 | 2.4 | 4.2 | 6.4 | 2.4 |
| 79.0 to 81.6 | 0.8 | 2.4 | 6.1 | 12.1 | 18.0 | 6.5 |
| 81.6 to 84.2 | 0.6 | 1.8 | 5.7 | 11.0 | 14.2 | 5.6 |
| 84.2 to 86.9 | 0.6 | 1.3 | 4.7 | 8.9 | 11.0 | 4.4 |
| 89.5 to 92.1 | 0.1 | 0.6 | 1.0 | 2.9 | 3.4 | 1.4 |
| 92.1 to 94.8 | 0.3 | 1.9 | 3.2 | 7.9 | 10.8 | 4.2 |
| 94.8 to 97.4 | 0.1 | 1.0 | 2.0 | 4.3 | 5.2 | 2.2 |
| 97.4 to 100.0 | 0.1 | 0.7 | 1.1 | 2.7 | 3.7 | 1.4 |
| 100.0 to 102.7 | 0.1 | 0.9 | 1.8 | 4.1 | 5.5 | 2.1 |
| 102.7 to 105.3 | 0.0 | 0.1 | 0.1 | 0.4 | 0.5 | 0.2 |

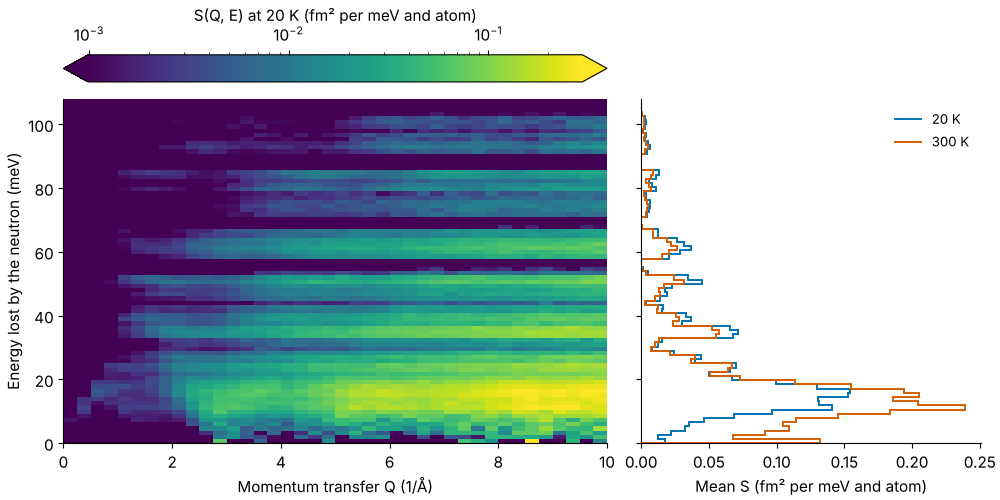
The coherent one-phonon scattering by a powder of S40 at 20 K (left, on a logarithmic scale), and its mean over Q from 2 to 10 1/Å at two temperatures (right). The speckle comes from sampling 100 vectors in each shell of Q.

These are the peaks of the mean spectrum at 20 K. A peak is a bin, 1.32 meV wide, that stands over three combined standard errors above the dip between it and any higher one. The search starts after the first bin that lies wholly above 0.1 THz, and at most the ten highest are listed.

| Energy (meV) | THz | S (fm² per meV and atom) | Standard error of S over ten batches of directions |
| --- | --- | --- | --- |
| 11.2 | 2.71 | 0.1412 | ±0.0029 |
| 16.5 | 3.98 | 0.1544 | ±0.0022 |
| 24.4 | 5.89 | 0.0702 | ±0.0008 |
| 27.0 | 6.52 | 0.0443 | ±0.0007 |
| 34.9 | 8.43 | 0.0716 | ±0.0010 |
| 38.8 | 9.39 | 0.0368 | ±0.0005 |
| 50.7 | 12.25 | 0.0451 | ±0.0006 |
| 61.2 | 14.80 | 0.0368 | ±0.0006 |
| 79.6 | 19.26 | 0.0111 | ±0.0002 |
| 84.9 | 20.53 | 0.0129 | ±0.0002 |

## Limits

As a test, six supercells were drawn from the harmonic phonons' own distribution of displacements, with zero-point motion. This is the rms force that the harmonic constants miss in them, as a share of the whole, at the first of 100, 300 and 600 K where it passes 40%. A large share need not shift an element's mean frequency much.

| T (K) | All atoms of S40 | Li | F | Na | Si | Ti |
| --- | --- | --- | --- | --- | --- | --- |
| 300 | 26% | 43% | 26% | 41% | 22% | 22% |
| 600 | 43% | 65% | 43% | 64% | 28% | 30% |

The bars cover the sampling alone. Incoherent scattering, absorption, scattering by several phonons and the modes' widths are left out, as is which Q and E an instrument can reach. In S40 43% of the rms force at 600 K isn't harmonic, so its values at that temperature and above are rough. For Li in S40 43% of the rms force isn't harmonic at 300 K, so that element's motion is rough from there. No separate long-range electric term is added to the phonons, so the splitting of longitudinal from transverse optical modes is missing at Γ and rough near it.
